# The electronic properties of each polymorph of HgXe2F6

The nominal charges in HgXe2F6 are Hg +2, Xe +2 and F -1. A search with a learned interatomic potential found its low states, of which a few were chosen to stand for the rest. The states were relaxed in DFT (VASP 6.6.1, r²SCAN+rVV10, PAW, a cutoff of 600 eV, no spin-orbit coupling and no U), keeping their symmetry. They were picked by the potential's energies, as the lowest states of the close polymorphs and of some unlike ones, so some low states are left out. The relaxations used a coarser k-mesh than the final energies and bands. A structure is given by its space group, its conventional cell in Å and degrees, and one atom of each site, with its Wyckoff position and fractional coordinates. Wave vectors and meshes refer to the primitive cell that was calculated, which isn't always the one printed. An atom's neighbours are those within 1.2 times the distance of its nearest, with each distance scaled by the two atoms' covalent radii, and any within the sum of those radii.

The states, with their space group (at a looser tolerance than in the listed structures), their energy in meV per atom above the lowest in DFT and in the learned potential, their volume in Å³/atom, and their r²SCAN+rVV10 gap in eV:
S1 (an ordered state), Pm: 0.0, 0.0, 18.14, 1.74 (4.93 in the hybrid)
S2 (an ordered state), P1: +1.0, +1.6, 18.12, 1.77 (4.95 in the hybrid)
S3 (an ordered state), P1: +1.3, +3.7, 17.93, 1.39 (4.53 in the hybrid)
S4 (an ordered state), Pm: +4.7, +4.1, 18.27, 2.05 (5.23 in the hybrid)
S5 (an ordered state), P1: +5.5, +5.3, 18.29, 2.05 (5.23 in the hybrid)
S6 (an ordered state), P1: +5.6, +5.4, 18.22, 2.01 (5.18 in the hybrid)
S7 (an ordered state), P1: +5.6, +6.2, 18.14, 1.58 (4.57 in the hybrid)
S8 (an ordered state), P21: +6.2, +6.4, 18.21, 2.06 (5.23 in the hybrid)
S12 (an ordered state), P1: +8.3, +7.2, 18.32, 1.89 (5.07 in the hybrid)
S24 (an ordered state), Cmce: +9.2, +9.5, 18.11, 2.70 (5.66 in the hybrid)
S44 (an ordered state), P1: +15.3, +13.6, 18.57, 2.71 (5.70 in the hybrid)
S53 (an ordered state), P1: +18.3, +14.4, 18.83, 2.73 (5.76 in the hybrid)
S79 (an ordered state), Aea2: +19.5, +15.6, 18.79, 2.84 (5.88 in the hybrid)
S95 (an ordered state), P1: +19.8, +16.3, 18.86, 2.70 (5.72 in the hybrid)
S281 (an ordered state), P-1: +29.5, +24.2, 18.87, 2.68 (5.84 in the hybrid)
S391 (an ordered state), P-1: +29.5, +27.5, 18.67, 2.74 (5.89 in the hybrid)
The hybrid's share of exact exchange is 1/ε∞. For S24, S281, S391, S53, S44, S2, S95, S79, S3, S12, S4, S5, S6, S7 and S8 it was taken from another low structure's ε∞. Any other ordering takes its framework's.

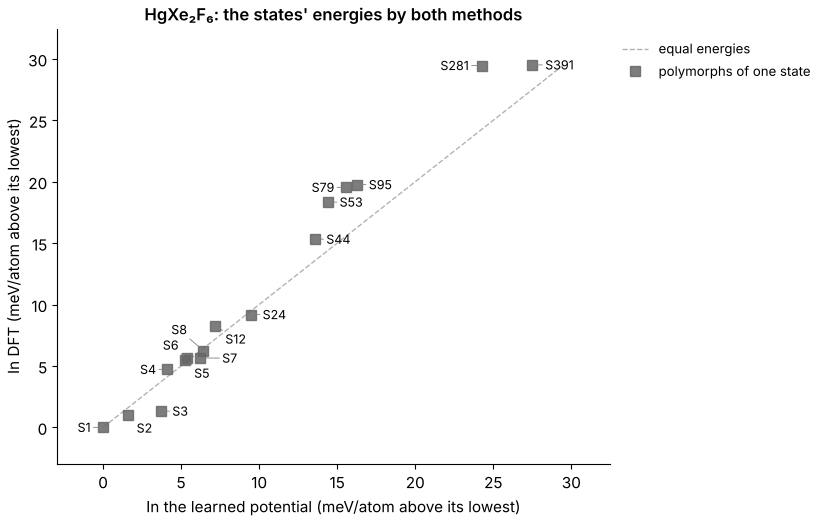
The static energies of the 16 states relaxed in r²SCAN+rVV10 against the learned potential's, by polymorph. Both put S1 lowest. After a common shift the two differ by 2.0 meV/atom, as a root mean square.

## Each polymorph's properties

The polymorphs' properties are for static structures, with no thermal expansion and no shift of the gap by vibrations.

Polymorph S1, which is taken as one ordered structure:
volume: 18.14 Å³/atom
r²SCAN+rVV10 gap: 1.740 eV
r²SCAN+rVV10 direct gap: 1.978 eV
gap in the hybrid: 4.935 eV
mean inverse hole mass: 0.07 per electron mass
mean inverse electron mass: 1.23 per electron mass
framework's ε∞: 2.88

Polymorph S2, which is taken as one ordered structure:
volume: 18.12 Å³/atom
r²SCAN+rVV10 gap: 1.767 eV
r²SCAN+rVV10 direct gap: 1.981 eV
gap in the hybrid: 4.947 eV
mean inverse hole mass: 0.13 per electron mass
mean inverse electron mass: 1.20 per electron mass

Polymorph S3, which is taken as one ordered structure:
volume: 17.93 Å³/atom
r²SCAN+rVV10 gap: 1.386 eV
r²SCAN+rVV10 direct gap: 1.495 eV
gap in the hybrid: 4.532 eV
mean inverse hole mass: 0.14 per electron mass
mean inverse electron mass: 1.54 per electron mass

Polymorph S4, which is taken as one ordered structure:
volume: 18.27 Å³/atom
r²SCAN+rVV10 gap: 2.048 eV
r²SCAN+rVV10 direct gap: 2.311 eV
gap in the hybrid: 5.233 eV
mean inverse hole mass: -0.08 per electron mass (negative, so the band's curvature isn't resolved)
mean inverse electron mass: 1.02 per electron mass

Polymorph S5, which is taken as one ordered structure:
volume: 18.29 Å³/atom
r²SCAN+rVV10 gap: 2.048 eV
r²SCAN+rVV10 direct gap: 2.267 eV
gap in the hybrid: 5.227 eV
mean inverse hole mass: 0.15 per electron mass
mean inverse electron mass: 1.03 per electron mass

Polymorph S6, which is taken as one ordered structure:
volume: 18.22 Å³/atom
r²SCAN+rVV10 gap: 2.006 eV
r²SCAN+rVV10 direct gap: 2.267 eV
gap in the hybrid: 5.177 eV
mean inverse hole mass: -0.07 per electron mass (negative, so the band's curvature isn't resolved)
mean inverse electron mass: 1.05 per electron mass

Polymorph S7, which is taken as one ordered structure:
volume: 18.14 Å³/atom
r²SCAN+rVV10 gap: 1.577 eV
r²SCAN+rVV10 direct gap: 1.577 eV
gap in the hybrid: 4.570 eV
mean inverse hole mass: 0.52 per electron mass
mean inverse electron mass: 1.29 per electron mass

Polymorph S8, which is taken as one ordered structure:
volume: 18.21 Å³/atom
r²SCAN+rVV10 gap: 2.058 eV
r²SCAN+rVV10 direct gap: 2.199 eV
gap in the hybrid: 5.226 eV
mean inverse hole mass: 0.13 per electron mass
mean inverse electron mass: 1.06 per electron mass

Polymorph S12, which is taken as one ordered structure:
volume: 18.32 Å³/atom
r²SCAN+rVV10 gap: 1.892 eV
r²SCAN+rVV10 direct gap: 2.171 eV
gap in the hybrid: 5.074 eV
mean inverse hole mass: 0.23 per electron mass
mean inverse electron mass: 1.09 per electron mass

Polymorph S24, which is taken as one ordered structure:
volume: 18.11 Å³/atom
r²SCAN+rVV10 gap: 2.704 eV
r²SCAN+rVV10 direct gap: 2.997 eV
gap in the hybrid: 5.658 eV
mean inverse hole mass: 0.63 per electron mass
mean inverse electron mass: 0.87 per electron mass

Polymorph S44, which is taken as one ordered structure:
volume: 18.57 Å³/atom
r²SCAN+rVV10 gap: 2.708 eV
r²SCAN+rVV10 direct gap: 3.023 eV
gap in the hybrid: 5.701 eV
mean inverse hole mass: 0.67 per electron mass
mean inverse electron mass: 0.90 per electron mass

Polymorph S53, which is taken as one ordered structure:
volume: 18.83 Å³/atom
r²SCAN+rVV10 gap: 2.731 eV
r²SCAN+rVV10 direct gap: 3.106 eV
gap in the hybrid: 5.759 eV
mean inverse hole mass: 0.65 per electron mass
mean inverse electron mass: 0.73 per electron mass

Polymorph S79, which is taken as one ordered structure:
volume: 18.79 Å³/atom
r²SCAN+rVV10 gap: 2.845 eV
r²SCAN+rVV10 direct gap: 3.273 eV
gap in the hybrid: 5.878 eV
mean inverse hole mass: 0.66 per electron mass
mean inverse electron mass: 0.78 per electron mass

Polymorph S95, which is taken as one ordered structure:
volume: 18.86 Å³/atom
r²SCAN+rVV10 gap: 2.696 eV
r²SCAN+rVV10 direct gap: 3.177 eV
gap in the hybrid: 5.716 eV
mean inverse hole mass: 0.66 per electron mass
mean inverse electron mass: 0.82 per electron mass

Polymorph S281, which is taken as one ordered structure:
volume: 18.87 Å³/atom
r²SCAN+rVV10 gap: 2.683 eV
r²SCAN+rVV10 direct gap: 2.722 eV
gap in the hybrid: 5.837 eV
mean inverse hole mass: 0.22 per electron mass
mean inverse electron mass: 0.68 per electron mass

Polymorph S391, which is taken as one ordered structure:
volume: 18.67 Å³/atom
r²SCAN+rVV10 gap: 2.737 eV
r²SCAN+rVV10 direct gap: 2.774 eV
gap in the hybrid: 5.890 eV
mean inverse hole mass: 0.18 per electron mass
mean inverse electron mass: 0.46 per electron mass

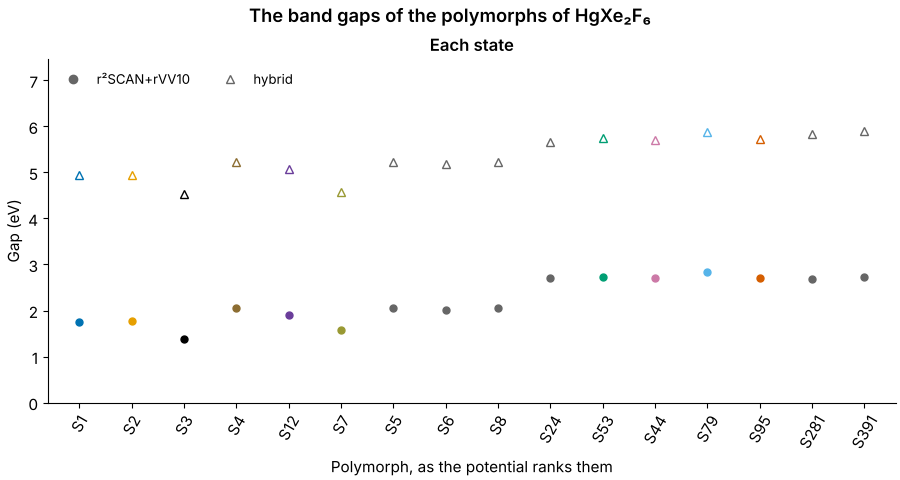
The gaps of each polymorph's states that have DFT, with the hybrid's as triangles; in r²SCAN+rVV10 S1 has 1.74 eV.

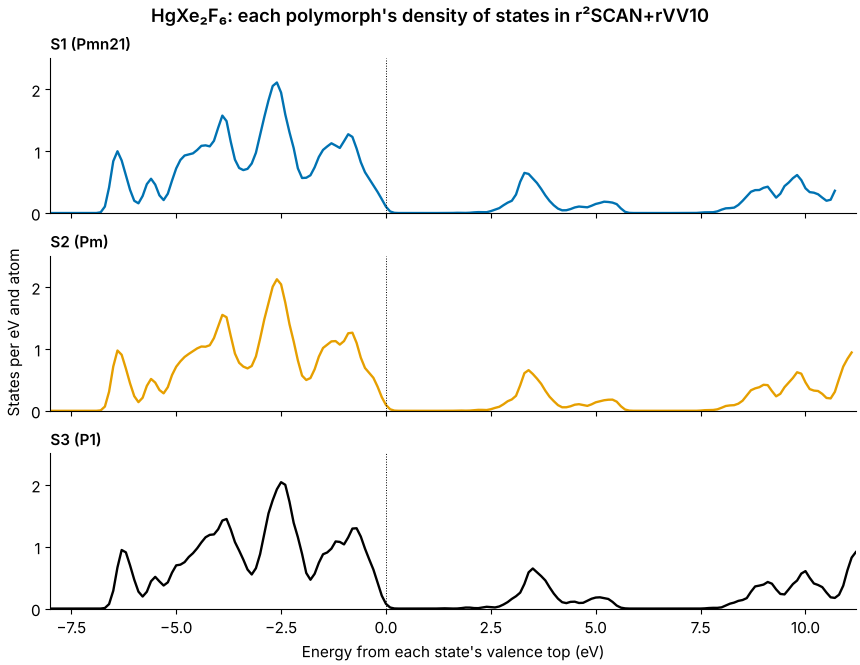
The density of states of S1, S2 and S3, the lowest 3 polymorphs in the potential at 300 K that have DFT. Each state's valence top is put at 0, and each is smeared by 0.1 eV.
